# Compression and biaxial strain: SrLi2ThO4, polymorph F1

The nominal charges in SrLi2ThO4 are Sr +2, Li +1, Th +4 and O -2.

## Compression and biaxial strain of SrLi2ThO4, polymorph F1

The elastic constants hold for small strains. These calculations go further, to see how the crystal stiffens under pressure, which of its bonds give way, and what it would cost to hold it to a substrate. They also follow its gap.

The values are for this polymorph's structure F1-1.

### The set-up

The settings and the unstrained structure are those of the elastic constants: VASP with plane waves up to 600 eV and r²SCAN+rVV10, in a cell of 16 atoms with a 3×3×3 k-mesh. There is no spin polarisation or spin–orbit coupling. Normal stresses first have the finite basis's offset taken off, which the strained cells put at 0.183 GPa, with tension positive, times the unstrained volume over the cell's own. The unstrained cell keeps a stress of -0.048 -0.035 -0.040 -0.010 0.000 0.006 GPa, with tension positive and in the order xx, yy, zz, yz, xz, xy. All pressures, stresses and energies here are counted from the unstrained cell's. A gap is the least over the k-mesh and the two k-points at which an earlier k-mesh had its band edges, so an edge that moved elsewhere, or to another k-point that was equivalent before the strain, would be missed. The k-points are in the calculated cell's reciprocal vectors. A relaxation starts from a guess in the open learned potential PET-OMat, as far as that stays near the start, and DFT takes it to forces under 10 meV/Å, or 20 after eight points. One that doesn't get there may end by repeating its best geometry. For each point the listings have VASP's last cycle, its energy in eV and its stress, and then the largest force. The stress is in kbar, in the order xx, yy, zz, xy, yz, zx, and is positive in compression, so a tenth of the mean of the first three is a pressure in GPa. The unstrained cell's last point was:

```
DAV:   5    -0.297204888641E+03    0.68721E-08   -0.14882E-08  1120   0.113E-03
   1 F= -.29720489E+03 E0= -.29720489E+03  d E =-.593237E-19
  in kB      -1.35099    -1.48954    -1.43107    -0.05593     0.09681     0.00333
```

The levels, in eV, are:

```
on the mesh  k = 0.0000 0.0000 0.0000  highest filled 3.5525  lowest empty 8.1016
at an edge   k = 0.0000 0.0000 0.0000  highest filled 3.5525  lowest empty 8.1016
```

The gap is 8.1016 − 3.5525 = 4.5491 eV.

### Under pressure

At each pressure the cell and the atoms relax to the least enthalpy, E + PV. The cell keeps its atoms and whatever symmetry it has, so a transition that needs a larger or less symmetric one would not show. Space groups are those found within 0.01 Å.

At a target of -1.50 GPa the points were:

```
point 1
DAV:  11    -0.297190041492E+03   -0.45867E-06   -0.47087E-06  2176   0.810E-03
   1 F= -.29719004E+03 E0= -.29719004E+03  d E =-.167838E-38
  in kB     -16.31613   -15.96640   -16.30083     0.03419     0.00566    -0.03290
  largest force 13.4 meV/Å
point 2
DAV:   8    -0.297189516817E+03   -0.14619E-06   -0.84939E-07  1472   0.675E-03
   1 F= -.29718952E+03 E0= -.29718952E+03  d E =-.407223E-36
  in kB     -16.32403   -16.59501   -16.40471    -0.16514     0.09065     0.02660
  largest force 8.8 meV/Å
```

The last point's cell, positions and forces are:

```
  volume of cell :      209.26
      direct lattice vectors                 reciprocal lattice vectors
     5.830431399  0.002888915 -0.007277602     0.171500683  0.035185240  0.003381938
    -1.183492495  5.770985226 -0.024757728    -0.000070483  0.173319093  0.012333255
    -0.031851081 -0.442675353  6.220729627     0.000200357  0.000730951  0.160805889

 POSITION                                       TOTAL-FORCE (eV/Angst)
 -----------------------------------------------------------------------------------
      3.51473      0.37699      2.26528        -0.002076     -0.008556     -0.000564
      1.10036      4.95421      3.92342         0.002076      0.008556      0.000564
      3.11915      4.05225      0.89723         0.002005      0.000105      0.005049
      1.49594      1.27894      5.29146        -0.002005     -0.000105     -0.005049
      4.73277      2.86275      1.29083         0.000213     -0.000262     -0.000142
     -0.71595      5.40448      4.77173        -0.000554     -0.000663     -0.000221
      2.98482      1.14429      3.97406        -0.000022      0.000999      0.000002
      2.32110      1.06679      0.74514         0.000319     -0.000174      0.000487
      2.29398      4.26441      5.44355        -0.000319      0.000174     -0.000487
      1.63027      4.18691      2.21463         0.000022     -0.000999     -0.000002
      5.33104     -0.07328      1.41696         0.000554      0.000663      0.000221
     -0.11769      2.46845      4.89786        -0.000213      0.000262      0.000142
      0.79843      1.73097      2.63275         0.000691     -0.000489      0.001401
      3.81665      3.60022      3.55595        -0.000691      0.000489     -0.001401
      0.23473      4.60267      0.36718        -0.001006     -0.006968     -0.001870
      4.38036      0.72853      5.82151         0.001006      0.006968      0.001870
 -----------------------------------------------------------------------------------
    total drift:                               -0.000000      0.000000      0.000000
```

The levels, in eV, are:

```
on the mesh  k = 0.0000 0.0000 0.0000  highest filled 3.4284  lowest empty 7.9047
at an edge   k = 0.0000 0.0000 0.0000  highest filled 3.4284  lowest empty 7.9047
```

The gap is 7.9047 − 3.4284 = 4.4763 eV.

At a target of 1.50 GPa the points were:

```
point 1
DAV:  11    -0.297190306584E+03   -0.14271E-06   -0.22408E-06  1912   0.803E-03
   1 F= -.29719031E+03 E0= -.29719031E+03  d E =-.111012E-38
  in kB      13.45866    13.18653    13.56324    -0.39643     0.04885    -0.07824
  largest force 16.1 meV/Å
point 2
DAV:   9    -0.297189559851E+03   -0.31062E-06   -0.37473E-07  1400   0.781E-03
   1 F= -.29718956E+03 E0= -.29718956E+03  d E =-.328663E-33
  in kB      13.60403    13.44324    13.61220    -0.04249     0.15479     0.04722
  largest force 4.3 meV/Å
```

The last point's cell, positions and forces are:

```
  volume of cell :      202.75
      direct lattice vectors                 reciprocal lattice vectors
     5.786244665 -0.003510878  0.005214277     0.172843009  0.035968345  0.002750171
    -1.180810091  5.672899275  0.018170399     0.000097015  0.176261591  0.011023626
    -0.017892028 -0.386251426  6.176100868    -0.000146211 -0.000548937  0.161879700

 POSITION                                       TOTAL-FORCE (eV/Angst)
 -----------------------------------------------------------------------------------
      3.49263      0.40400      2.25319        -0.000659      0.000638     -0.000230
      1.09492      4.87914      3.94629         0.000659     -0.000638      0.000230
      3.07574      3.92669      0.93457         0.002559      0.002608      0.002242
      1.51180      1.35644      5.26492        -0.002559     -0.002608     -0.002242
      4.69430      2.77834      1.32455         0.000458     -0.000243     -0.000040
      0.48520     -0.28160      4.73732        -0.000731     -0.000646      0.000285
      2.98692      1.16116      3.94562         0.000687      0.000027      0.000012
      2.28957      1.08180      0.74292         0.000409     -0.000342      0.001019
      2.29797      4.20134      5.45657        -0.000409      0.000342     -0.001019
      1.60062      4.12198      2.25386        -0.000687     -0.000027     -0.000012
      4.10234      5.56474      1.46217         0.000731      0.000646     -0.000285
     -0.10676      2.50480      4.87494        -0.000458      0.000243      0.000040
      0.78382      1.68242      2.65520        -0.000273     -0.000475      0.000551
      3.80372      3.60071      3.54428         0.000273      0.000475     -0.000551
      0.22390      4.52464      0.41190        -0.002561     -0.001343      0.000807
      4.36364      0.75849      5.78758         0.002561      0.001343     -0.000807
 -----------------------------------------------------------------------------------
    total drift:                                0.000000     -0.000000     -0.000000
```

The levels, in eV, are:

```
on the mesh  k = 0.0000 0.0000 0.0000  highest filled 3.6736  lowest empty 8.2965
at an edge   k = 0.0000 0.0000 0.0000  highest filled 3.6735  lowest empty 8.2965
```

The gap is 8.2965 − 3.6736 = 4.6229 eV.

At a target of 4.00 GPa the points were:

```
point 1
DAV:  10    -0.297111586254E+03    0.76081E-06   -0.91208E-07  1792   0.141E-02
   1 F= -.29711159E+03 E0= -.29711159E+03  d E =-.299221E-23
  in kB      38.06420    37.84467    38.51801    -0.65177    -0.00224    -0.24812
  largest force 24.0 meV/Å
point 2
DAV:   9    -0.297111938811E+03    0.34751E-06   -0.46817E-07  1432   0.112E-02
   1 F= -.29711194E+03 E0= -.29711194E+03  d E =-.145356E-18
  in kB      38.53324    38.60576    38.47451    -0.06421     0.15342     0.01809
  largest force 17.0 meV/Å
point 3
DAV:   9    -0.297109811627E+03   -0.25005E-06   -0.26410E-07  1240   0.620E-03
   1 F= -.29710981E+03 E0= -.29710981E+03  d E =-.768448E-16
  in kB      38.67434    38.50138    38.57019    -0.02849     0.16976     0.10320
  largest force 8.9 meV/Å
```

The last point's cell, positions and forces are:

```
  volume of cell :      198.07
      direct lattice vectors                 reciprocal lattice vectors
     5.752569161 -0.008566243  0.013128213     0.173884510  0.036580657  0.002337602
    -1.178935330  5.601137771  0.045043647     0.000242605  0.178504436  0.010169633
    -0.008964613 -0.350137752  6.146073851    -0.000373201 -0.001386370  0.162625972

 POSITION                                       TOTAL-FORCE (eV/Angst)
 -----------------------------------------------------------------------------------
      3.47722      0.42557      2.24577        -0.004041      0.002194     -0.003254
      1.08745      4.81687      3.95847         0.004041     -0.002194      0.003254
      3.04085      3.83337      0.95847        -0.000151      0.008884     -0.000916
      1.52382      1.40906      5.24578         0.000151     -0.008884      0.000916
      4.66386      2.71834      1.34689        -0.000065     -0.000128     -0.001204
      0.49666     -0.22990      4.69937        -0.000974     -0.000306      0.001161
      2.98546      1.16784      3.92613         0.000071      0.000612      0.000887
      2.26682      1.09457      0.74154        -0.000210      0.000181      0.000553
      2.29785      4.14786      5.46270         0.000210     -0.000181     -0.000553
      1.57921      4.07460      2.27811        -0.000071     -0.000612     -0.000887
      4.06801      5.47233      1.50488         0.000974      0.000306     -0.001161
     -0.09919      2.52409      4.85736         0.000065      0.000128      0.001204
      0.77446      1.65007      2.66743         0.002213      0.003101      0.000032
      3.79021      3.59236      3.53682        -0.002213     -0.003101     -0.000032
      0.21538      4.46831      0.44072         0.000075      0.004074      0.001942
      4.34929      0.77413      5.76353        -0.000075     -0.004074     -0.001942
 -----------------------------------------------------------------------------------
    total drift:                                0.000000      0.000000     -0.000000
```

The levels, in eV, are:

```
on the mesh  k = 0.0000 0.0000 0.0000  highest filled 3.8592  lowest empty 8.5912
at an edge   k = 0.0000 0.0000 0.0000  highest filled 3.8593  lowest empty 8.5913
```

The gap is 8.5912 − 3.8593 = 4.7319 eV.

At a target of 7.00 GPa the points were:

```
point 1
DAV:  10    -0.296946046479E+03    0.14437E-06   -0.13706E-06  1688   0.166E-02
   1 F= -.29694605E+03 E0= -.29694605E+03  d E =-.745435E-12
  in kB      68.37105    67.05455    68.32018    -0.91038     0.15080    -0.37867
  largest force 24.9 meV/Å
point 2
DAV:   7    -0.296941822408E+03    0.48515E-06   -0.60460E-06  2696   0.248E-02
   1 F= -.29694182E+03 E0= -.29694182E+03  d E =-.277330E-36
  in kB      68.60533    68.41743    68.63765    -0.05555     0.16547     0.06268
  largest force 10.6 meV/Å
point 3
DAV:   8    -0.296940585368E+03   -0.24848E-06   -0.36995E-07  1256   0.437E-03
   1 F= -.29694059E+03 E0= -.29694059E+03  d E =-.105153E-33
  in kB      68.60688    68.43747    68.54581    -0.04965     0.17820     0.08274
  largest force 4.4 meV/Å
```

The last point's cell, positions and forces are:

```
  volume of cell :      193.09
      direct lattice vectors                 reciprocal lattice vectors
     5.716004788 -0.014861673  0.020746389     0.175037393  0.037314478  0.001927106
    -1.177716222  5.520862417  0.070717629     0.000437052  0.181104988  0.009318806
    -0.000247563 -0.314795741  6.117863700    -0.000598624 -0.002219967  0.163341497

 POSITION                                       TOTAL-FORCE (eV/Angst)
 -----------------------------------------------------------------------------------
      3.45909      0.45154      2.23185         0.002979     -0.001682      0.000407
      1.07896      4.73967      3.97747        -0.002979      0.001682     -0.000407
      3.00264      3.72382      0.98627         0.001041      0.000337     -0.000442
      1.53540      1.46738      5.22306        -0.001041     -0.000337      0.000442
      4.63000      2.65207      1.37006         0.000008     -0.000499     -0.000847
      0.50765     -0.18227      4.66625        -0.000728      0.000205      0.001728
      2.98184      1.16886      3.90582         0.001345      0.000014      0.001277
      2.24199      1.11148      0.73844        -0.000550      0.002980     -0.000201
      2.29606      4.07972      5.47088         0.000550     -0.002980      0.000201
      1.55620      4.02235      2.30351        -0.001345     -0.000014     -0.001277
      4.03039      5.37347      1.54307         0.000728     -0.000205     -0.001728
     -0.09196      2.53914      4.83927        -0.000008      0.000499      0.000847
      0.76601      1.61724      2.67731         0.001097      0.002386     -0.000730
      3.77204      3.57396      3.53201        -0.001097     -0.002386      0.000730
      0.20531      4.40641      0.47077         0.001965      0.003877      0.000758
      4.33273      0.78480      5.73855        -0.001965     -0.003877     -0.000758
 -----------------------------------------------------------------------------------
    total drift:                                0.000000      0.000000     -0.000000
```

The levels, in eV, are:

```
on the mesh  k = 0.0000 0.0000 0.3333  highest filled 4.0671  lowest empty 9.1809
on the mesh  k = 0.0000 0.0000 0.0000  highest filled 4.0665  lowest empty 8.9227
at an edge   k = 0.0000 0.0000 0.0000  highest filled 4.0665  lowest empty 8.9227
```

The gap is 8.9227 − 4.0671 = 4.8556 eV.

At a target of 10.00 GPa the points were:

```
point 1
DAV:  10    -0.296719714397E+03   -0.34868E-06   -0.13178E-06  1760   0.153E-02
   1 F= -.29671971E+03 E0= -.29671971E+03  d E =-.474862E-43
  in kB      99.18561    95.90665    98.41579    -1.59528     0.62270    -0.33029
  largest force 44.8 meV/Å
point 2
DAV:  10    -0.296701794997E+03   -0.12087E-06   -0.12099E-06  1560   0.622E-03
   1 F= -.29670179E+03 E0= -.29670179E+03  d E =-.322694E-12
  in kB      98.71529    98.17089    98.66291    -0.39459     0.17263     0.18016
  largest force 11.3 meV/Å
point 3
DAV:   8    -0.296700937509E+03   -0.32780E-07   -0.14641E-07  1160   0.453E-03
   1 F= -.29670094E+03 E0= -.29670094E+03  d E =-.228379E-12
  in kB      98.44349    98.48168    98.54209    -0.07519     0.10101     0.05888
  largest force 7.8 meV/Å
```

The last point's cell, positions and forces are:

```
  volume of cell :      188.55
      direct lattice vectors                 reciprocal lattice vectors
     5.686556226 -0.025733556  0.027227495     0.176018864  0.038228088  0.001563712
    -1.182338827  5.440216774  0.092631843     0.000790977  0.183842410  0.008556909
     0.007473553 -0.283751079  6.095609079    -0.000798250 -0.002964514  0.163915495

 POSITION                                       TOTAL-FORCE (eV/Angst)
 -----------------------------------------------------------------------------------
      3.44209      0.47430      2.22146         0.007321      0.000070      0.002559
      1.06960      4.65643      3.99400        -0.007321     -0.000070     -0.002559
      2.95704      3.59375      1.00888         0.000165      0.000787     -0.004178
      1.55465      1.53698      5.20659        -0.000165     -0.000787      0.004178
      4.60144      2.58273      1.39170         0.000133     -0.000025     -0.000579
      0.51823     -0.14258      4.64263        -0.000921      0.000106      0.001048
      2.97985      1.16175      3.89102         0.000711     -0.000103      0.000421
      2.22191      1.13330      0.73751        -0.000414     -0.000967      0.001184
      2.28978      3.99743      5.47796         0.000414      0.000967     -0.001184
      1.53185      3.96898      2.32445        -0.000711      0.000103     -0.000421
      3.99346      5.27331      1.57283         0.000921     -0.000106     -0.001048
     -0.08975      2.54800      4.82377        -0.000133      0.000025      0.000579
      0.75767      1.58554      2.68766         0.000977      0.000881     -0.000315
      3.75402      3.54519      3.52781        -0.000977     -0.000881      0.000315
      0.19043      4.34661      0.49688         0.000924      0.003086     -0.000225
      4.32126      0.78413      5.71859        -0.000924     -0.003086      0.000225
 -----------------------------------------------------------------------------------
    total drift:                                0.000000     -0.000000     -0.000000
```

The levels, in eV, are:

```
on the mesh  k = 0.0000 0.0000 0.3333  highest filled 4.2688  lowest empty 9.4083
on the mesh  k = -0.3333 0.3333 0.3333  highest filled 4.1199  lowest empty 9.2311
at an edge   k = 0.0000 0.0000 0.0000  highest filled 4.2669  lowest empty 9.2460
```

The gap is 9.2311 − 4.2688 = 4.9623 eV.

Together, the points are:

| pressure (GPa) | volume (Å³/atom) | energy (meV/atom) | a, b, c (Å) | space group | gap (eV) | Li–O (Å) | Sr–O (Å) | Th–O (Å) |
| --- | --- | --- | --- | --- | --- | --- | --- | --- |
| -1.505 | 13.079 | 0.96 | 5.8304, 5.8911, 6.2365 | P-1 | 4.476 | 2.0174 | 2.6381 | 2.3989 |
| 0.000 | 12.869 | 0.00 | 5.8078, 5.8426, 6.2103 | P-1 | 4.549 | 2.0096 | 2.6178 | 2.3920 |
| 1.501 | 12.672 | 0.96 | 5.7862, 5.7945, 6.1882 | P-1 | 4.623 | 2.0038 | 2.5987 | 2.3856 |
| 4.008 | 12.379 | 5.94 | 5.7526, 5.7240, 6.1560 | P-1 | 4.732 | 1.9947 | 2.5719 | 2.3759 |
| 7.008 | 12.068 | 16.52 | 5.7161, 5.6455, 6.1260 | P-1 | 4.856 | 1.9858 | 2.5448 | 2.3656 |
| 10.008 | 11.784 | 31.50 | 5.6867, 5.5680, 6.1022 | P-1 | 4.962 | 1.9813 | 2.5211 | 2.3563 |

By 10.01 GPa the crystal's lengths have changed by -2.89% on average, and its mean bond lengths by -1.41% for Li–O, -3.69% for Sr–O and -1.49% for Th–O. The columns of bonds follow the same pairs of atoms at every pressure, those that at rest are within 1.2 times an atom's nearest distance and under 1 Å longer than the sum of the covalent radii, or else under 1.1 times that sum, counting only a cation's distances to anions.

The Birch–Murnaghan equation of third order is P = (3K/2)(x⁷ − x⁵)[1 + (3/4)(K′ − 4)(x² − 1)], with x = (V₀/V)^(1/3). With V₀ held at 12.869 Å³/atom, a fit to 6 points gives K = 95.9 ± 0.7 GPa and K′ = 3.87 ± 0.17, where the error bars are the standard errors of the fit. It returns the pressures -1.501 0.000 1.531 4.016 6.982 10.019 GPa, and misses none by more than 0.030. The same equation fitted to the energies, with V₀ free, gives V₀ = 12.872 Å³/atom, K = 94.4 GPa and K′ = 4.13. A single crystal under pressure has the same stress everywhere, so K should equal Reuss's bound from the elastic tensor, which is 94.8 GPa.

The parabola through the three points nearest to zero pressure gives the gap a slope of +48.8 ± 0.5 meV/GPa. Against the logarithm of the volume the slope, which is the gap's deformation potential, is -4.64 ± 0.06 eV. The error bar is the largest change as further points join the fit.

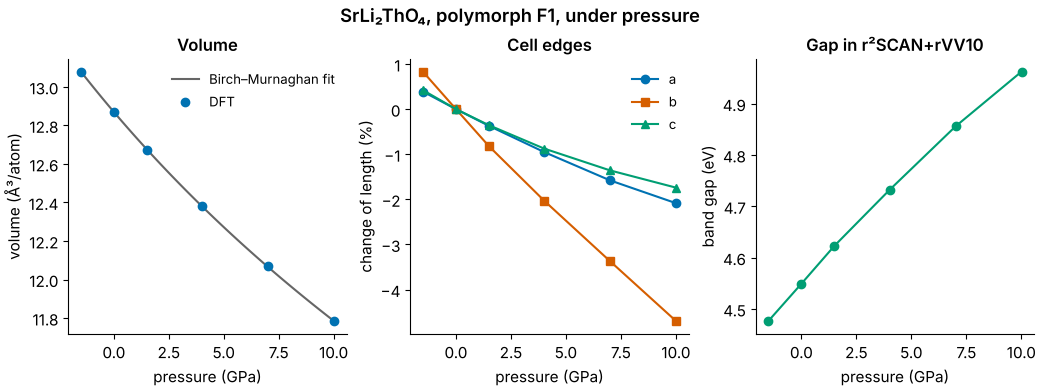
The volume of polymorph F1 against pressure (left), and the change in its cell's edges (middle) and its gap in DFT (right). That is the conventional P-1 cell of these runs, whose a, b and c at rest are 5.81, 5.84 and 6.21 Å. At 10.01 GPa the volume is 8.4% smaller than at rest.

### As a strained film

The (0 0 1) planes are the lattice's most widely spaced, with the normal (0.00, 0.00, 1.00), and are the one orientation tried for a film. That plane is stretched or squeezed equally in all directions, as a substrate would hold it, with a positive misfit for a stretch, while the atoms, the thickness and the tilt of the cell's third axis relax. The cell is bulk crystal, with no surface or interface.

At a misfit of -3.0% the points were:

```
point 1
DAV:  10    -0.296995901439E+03    0.62506E-06   -0.11209E-06  1712   0.151E-02
   1 F= -.29699590E+03 E0= -.29699590E+03  d E =-.146996E-34
  in kB      63.77066    44.27924    -1.37067     2.81442     1.35192     0.59787
  largest force 73.3 meV/Å
point 2
DAV:   9    -0.296996901817E+03    0.88443E-07   -0.25910E-06  1936   0.112E-02
   1 F= -.29699690E+03 E0= -.29699690E+03  d E =-.508700E-35
  in kB      63.40213    42.37919    -1.37750     2.27477     0.23529     0.00211
  largest force 11.3 meV/Å
point 3
DAV:   7    -0.296997006354E+03   -0.24867E-07   -0.47709E-07  1400   0.858E-03
   1 F= -.29699701E+03 E0= -.29699701E+03  d E =-.858215E-34
  in kB      63.25999    42.40394    -1.43998     2.48159     0.11124    -0.01064
  largest force 3.6 meV/Å
```

The last point's cell, positions and forces are:

```
  volume of cell :      197.67
      direct lattice vectors                 reciprocal lattice vectors
     5.633603254  0.000179988  0.033881655     0.177496562  0.036635789  0.001422552
    -1.146142758  5.550306241  0.067871299    -0.000059650  0.180048334  0.008961686
     0.014269749 -0.314441471  6.317507111    -0.000951298 -0.002130808  0.158186377

 POSITION                                       TOTAL-FORCE (eV/Angst)
 -----------------------------------------------------------------------------------
      3.41332      0.46233      2.29923        -0.000417      0.000001      0.001325
      1.08841      4.77372      4.12003         0.000417     -0.000001     -0.001325
      2.97976      3.77626      1.05798        -0.001476     -0.001823      0.000444
      1.52197      1.45979      5.36128         0.001476      0.001823     -0.000444
      4.57178      2.68364      1.41102         0.000390     -0.000661     -0.000219
      0.51157     -0.19055      4.83912         0.000345      0.001216     -0.000372
      2.97988      1.17397      4.03292         0.000121      0.000896      0.000396
      2.18905      1.11792      0.74411        -0.001520      0.001298      0.000355
      2.31268      4.11812      5.67515         0.001520     -0.001298     -0.000355
      1.52185      4.06208      2.38634        -0.000121     -0.000896     -0.000396
      3.99016      5.42660      1.58014        -0.000345     -0.001216      0.000372
     -0.07005      2.55240      5.00824        -0.000390      0.000661      0.000219
      0.75334      1.62494      2.75321        -0.000334     -0.000109      0.000019
      3.74839      3.61110      3.66605         0.000334      0.000109     -0.000019
      0.21542      4.42258      0.47677        -0.001380     -0.002772      0.001834
      4.28631      0.81347      5.94249         0.001380      0.002772     -0.001834
 -----------------------------------------------------------------------------------
    total drift:                                0.000000      0.000000     -0.000000
```

The levels, in eV, are:

```
on the mesh  k = 0.0000 0.0000 0.0000  highest filled 3.9354  lowest empty 8.6691
at an edge   k = 0.0000 0.0000 0.0000  highest filled 3.9354  lowest empty 8.6691
```

The gap is 8.6691 − 3.9354 = 4.7337 eV.

At a misfit of -1.5% the points were:

```
point 1
DAV:  11    -0.297152203538E+03   -0.30568E-06   -0.33837E-06  2040   0.701E-03
   1 F= -.29715220E+03 E0= -.29715220E+03  d E =-.311373E-42
  in kB      30.18544    20.19356    -1.48221     1.10024     0.70239     0.32122
  largest force 64.9 meV/Å
point 2
DAV:   7    -0.297152667236E+03    0.41017E-06   -0.39829E-06  2256   0.198E-02
   1 F= -.29715267E+03 E0= -.29715267E+03  d E =-.787327E-35
  in kB      30.49133    20.16419    -1.50480     1.28704     0.06761    -0.01551
  largest force 10.7 meV/Å
point 3
DAV:   6    -0.297152698329E+03   -0.23170E-06   -0.58055E-07  1392   0.711E-03
   1 F= -.29715270E+03 E0= -.29715270E+03  d E =-.666456E-36
  in kB      30.56703    20.16065    -1.45410     1.24287     0.05746    -0.01980
  largest force 2.5 meV/Å
```

The last point's cell, positions and forces are:

```
  volume of cell :      201.71
      direct lattice vectors                 reciprocal lattice vectors
     5.720703799  0.000131467  0.016682013     0.174796324  0.036083046  0.002233659
    -1.163900246  5.636036162  0.035875782    -0.000033946  0.177357451  0.010243155
    -0.005355865 -0.361176490  6.253655101    -0.000466085 -0.001113713  0.159841763

 POSITION                                       TOTAL-FORCE (eV/Angst)
 -----------------------------------------------------------------------------------
      3.46006      0.42628      2.28156        -0.000526     -0.002220      0.001108
      1.09139      4.84871      4.02466         0.000526      0.002220     -0.001108
      3.04193      3.88579      0.98616         0.001510      0.000075     -0.001007
      1.50951      1.38920      5.32006        -0.001510     -0.000075      0.001007
      4.64361      2.75190      1.36066         0.000815     -0.000160     -0.000868
      0.49265     -0.25206      4.79809        -0.000159      0.000032      0.000304
      2.98036      1.16704      3.99479         0.000832     -0.000542     -0.000443
      2.24801      1.09465      0.74475        -0.000030      0.000466      0.000480
      2.30343      4.18034      5.56146         0.000030     -0.000466     -0.000480
      1.57109      4.10795      2.31142        -0.000832      0.000542      0.000443
      4.05880      5.52705      1.50812         0.000159     -0.000032     -0.000304
     -0.09216      2.52309      4.94555        -0.000815      0.000160      0.000868
      0.77173      1.66462      2.69918         0.000394      0.000653      0.000274
      3.77972      3.61037      3.60703        -0.000394     -0.000653     -0.000274
      0.22343      4.49284      0.43563        -0.001748     -0.001673      0.000784
      4.32802      0.78215      5.87058         0.001748      0.001673     -0.000784
 -----------------------------------------------------------------------------------
    total drift:                                0.000000     -0.000000      0.000000
```

The levels, in eV, are:

```
on the mesh  k = 0.0000 0.0000 0.0000  highest filled 3.7381  lowest empty 8.3849
at an edge   k = 0.0000 0.0000 0.0000  highest filled 3.7381  lowest empty 8.3849
```

The gap is 8.3849 − 3.7381 = 4.6468 eV.

At a misfit of +1.5% the points were:

```
point 1
DAV:  11    -0.297154832428E+03   -0.31689E-06   -0.52880E-06  2184   0.929E-03
   1 F= -.29715483E+03 E0= -.29715483E+03  d E =-.236618E-40
  in kB     -31.58003   -21.85311     0.61904    -2.66570     0.33882     1.17462
  largest force 103.1 meV/Å
point 2
DAV:   9    -0.297156677544E+03    0.31354E-06   -0.90926E-07  1568   0.129E-02
   1 F= -.29715668E+03 E0= -.29715668E+03  d E =-.221865E-38
  in kB     -32.17805   -21.35970    -1.49310    -1.43483     0.07552    -0.15137
  largest force 15.3 meV/Å
point 3
DAV:   8    -0.297156761730E+03    0.39891E-06   -0.27844E-07  1416   0.358E-03
   1 F= -.29715676E+03 E0= -.29715676E+03  d E =-.140733E-37
  in kB     -31.88411   -20.87366    -1.58262    -1.22853     0.12759    -0.03506
  largest force 10.4 meV/Å
point 4
DAV:   7    -0.297156792727E+03    0.37733E-07   -0.35394E-07  1332   0.735E-03
   1 F= -.29715679E+03 E0= -.29715679E+03  d E =-.424742E-37
  in kB     -31.94319   -20.89653    -1.40045    -1.36030     0.12735     0.02820
  largest force 2.9 meV/Å
```

The last point's cell, positions and forces are:

```
  volume of cell :      210.14
      direct lattice vectors                 reciprocal lattice vectors
     5.894936227  0.000130219 -0.020669819     0.169650273  0.035068482  0.003972199
    -1.199353847  5.807675063 -0.049253022     0.000042803  0.172307512  0.013292637
    -0.045871861 -0.473861432  6.142637171     0.000571212  0.001499604  0.162916477

 POSITION                                       TOTAL-FORCE (eV/Angst)
 -----------------------------------------------------------------------------------
      3.54977      0.35455      2.23833         0.000775     -0.002085      0.000284
      1.09994      4.97939      3.83438        -0.000775      0.002085     -0.000284
      3.15608      4.10367      0.83796         0.000655      0.002517      0.001325
      1.49363      1.23027      5.23476        -0.000655     -0.002517     -0.001325
      4.77995      2.89227      1.24876        -0.000026     -0.000024      0.000143
     -0.73939      5.40087      4.68476         0.000361     -0.000399      0.000021
      2.99026      1.13435      3.92382         0.000116      0.000404     -0.000234
      2.36025      1.05280      0.74299         0.000491      0.000536     -0.000100
      2.28946      4.28115      5.32972        -0.000491     -0.000536      0.000100
      1.65945      4.19960      2.14889        -0.000116     -0.000404      0.000234
      5.38910     -0.06693      1.38796        -0.000361      0.000399     -0.000021
     -0.13024      2.44168      4.82396         0.000026      0.000024     -0.000143
      0.81273      1.75062      2.58681        -0.000188      0.000914      0.000833
      3.83698      3.58332      3.48591         0.000188     -0.000914     -0.000833
      0.23738      4.63237      0.33640         0.002056      0.000078     -0.000674
      4.41233      0.70157      5.73631        -0.002056     -0.000078      0.000674
 -----------------------------------------------------------------------------------
    total drift:                               -0.000000      0.000000      0.000000
```

The levels, in eV, are:

```
on the mesh  k = 0.0000 0.0000 0.0000  highest filled 3.3793  lowest empty 7.8307
at an edge   k = 0.0000 0.0000 0.0000  highest filled 3.3793  lowest empty 7.8307
```

The gap is 7.8307 − 3.3793 = 4.4514 eV.

At a misfit of +3.0% the points were:

```
point 1
DAV:  11    -0.297009948132E+03   -0.21831E-06   -0.19065E-06  1920   0.618E-03
   1 F= -.29700995E+03 E0= -.29700995E+03  d E =-.722921E-33
  in kB     -60.49284   -42.02377     1.31186    -4.20819     0.44640     1.54064
  largest force 123.3 meV/Å
point 2
DAV:   9    -0.297012284351E+03    0.19533E-06   -0.14832E-06  1696   0.163E-02
   1 F= -.29701228E+03 E0= -.29701228E+03  d E =-.511096E-31
  in kB     -59.96263   -40.55761    -1.36007    -3.03203     0.11034    -0.04506
  largest force 20.5 meV/Å
point 3
DAV:   6    -0.297012484368E+03   -0.62020E-06   -0.20024E-06  1832   0.136E-02
   1 F= -.29701248E+03 E0= -.29701248E+03  d E =-.238912E-25
  in kB     -60.22021   -40.89232    -1.48980    -3.07547     0.05689    -0.10805
  largest force 18.0 meV/Å
point 4
DAV:  10    -0.297011365772E+03    0.34198E-06   -0.19828E-06  1800   0.110E-02
   1 F= -.29701137E+03 E0= -.29701137E+03  d E =-.125887E-24
  in kB     -60.81467   -40.68448    -1.67481    -3.19736     0.25669     0.03742
  largest force 42.1 meV/Å
point 5
DAV:   7    -0.297012569595E+03    0.46445E-06   -0.12081E-06  1704   0.115E-02
   1 F= -.29701257E+03 E0= -.29701257E+03  d E =-.655585E-25
  in kB     -60.25731   -40.77223    -1.37837    -3.06315     0.10918    -0.00074
  largest force 13.1 meV/Å
point 6
DAV:   6    -0.297012567554E+03   -0.13791E-06   -0.49527E-07  1448   0.805E-03
   1 F= -.29701257E+03 E0= -.29701257E+03  d E =-.115983E-24
  in kB     -60.38818   -40.78907    -1.34737    -3.07803     0.18331     0.03825
  largest force 7.6 meV/Å
```

The last point's cell, positions and forces are:

```
  volume of cell :      214.41
      direct lattice vectors                 reciprocal lattice vectors
     5.982051213  0.000179762 -0.039495322     0.167197676  0.034610114  0.004843219
    -1.217083871  5.893605528 -0.100091104     0.000093725  0.169949001  0.014969388
    -0.065396874 -0.536538937  6.091791219     0.001085544  0.003016735  0.164432685

 POSITION                                       TOTAL-FORCE (eV/Angst)
 -----------------------------------------------------------------------------------
      3.59359      0.31868      2.21584        -0.002098      0.007303     -0.000690
      1.10598      5.03856      3.73636         0.002098     -0.007303      0.000690
      3.20594      4.20469      0.75960        -0.000192      0.002660     -0.003661
      1.49363      1.15256      5.19261         0.000192     -0.002660      0.003661
      4.84290      2.96343      1.18771        -0.000984      0.000254     -0.000542
     -0.76709      5.39787      4.60440        -0.000692     -0.000585     -0.000119
      3.00239      1.11309      3.89118        -0.001284     -0.001299      0.000535
      2.41309      1.03547      0.74187         0.000920      0.001077     -0.000194
      2.28648      4.32178      5.21034        -0.000920     -0.001077      0.000194
      1.69718      4.24416      2.06103         0.001284      0.001299     -0.000535
      5.46666     -0.04063      1.34780         0.000692      0.000585      0.000119
     -0.14333      2.39382      4.76450         0.000984     -0.000254      0.000542
      0.83422      1.79585      2.53092        -0.000391      0.000115     -0.000585
      3.86535      3.56140      3.42129         0.000391     -0.000115      0.000585
      0.24324      4.70200      0.27940         0.002925      0.000153     -0.000909
      4.45633      0.65525      5.67280        -0.002925     -0.000153      0.000909
 -----------------------------------------------------------------------------------
    total drift:                                0.000000      0.000000      0.000000
```

The levels, in eV, are:

```
on the mesh  k = 0.0000 0.0000 0.0000  highest filled 3.2161  lowest empty 7.5747
at an edge   k = 0.0000 0.0000 0.0000  highest filled 3.2161  lowest empty 7.5747
```

The gap is 7.5747 − 3.2161 = 4.3586 eV.

The stress that the unstrained cell keeps does work on any strain, which would favour one sign. So the strain energy is the energy less V₀ σ₀:ε, where ε is the whole strain of the relaxed cell. Together, the points are:

| misfit (%) | energy (meV/atom) | strain energy (meV/atom) | from the elastic tensor (meV/atom) | mean tension in the plane (GPa) | strain along the normal (%) | space group | gap (eV) |
| --- | --- | --- | --- | --- | --- | --- | --- |
| -3.0 | 12.99 | 12.88 | 12.58 | -5.433 | 2.03 | P-1 | 4.734 |
| -1.5 | 3.26 | 3.21 | 3.14 | -2.682 | 0.97 | P-1 | 4.647 |
| 0.0 | 0.00 | 0.00 | 0.00 | 0.000 | 0.00 | P-1 | 4.549 |
| 1.5 | 3.01 | 3.06 | 3.14 | 2.504 | -0.94 | P-1 | 4.451 |
| 3.0 | 12.02 | 12.13 | 12.58 | 4.924 | -1.85 | P-1 | 4.359 |

The elastic tensor gives this plane a biaxial modulus M of 174.0 GPa, an energy of M e² per volume, and a strain along the normal of -0.64 e. The strain energies depart from that as the response stops being linear.

A strain can split a band edge or change which band it is, so the gap's slope is given for each side, from the unstrained point and the nearest other. For each 1% by which the misfit rises it is -65 ± 4 meV when squeezed and -65 ± 2 meV when stretched. The error bar is the change when the further point is used instead.

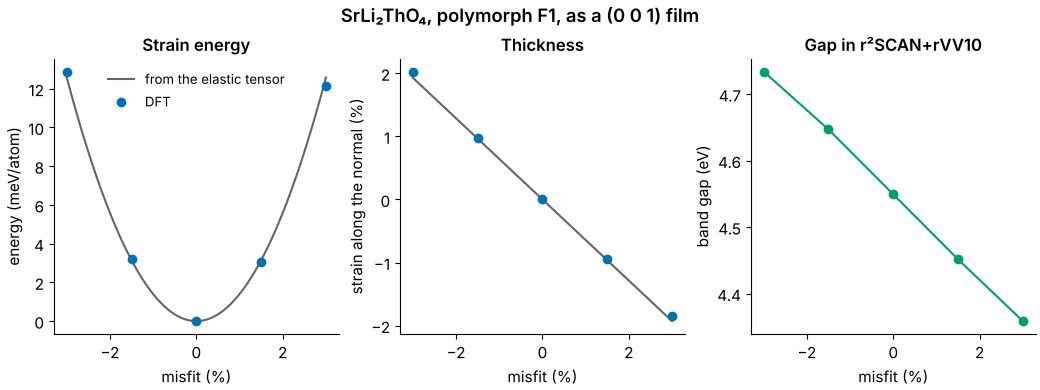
The strain energy of polymorph F1 when its (0 0 1) plane is stretched or squeezed equally in all directions (left), and its strain along the normal (middle) and its gap in DFT (right). The grey lines are what the elastic tensor predicts.

### How far to trust it

The error bars are those of the fits, and leave out the functional's error and the effect of temperature. These runs follow this polymorph alone, in its own cell and symmetry, so they would miss most transitions. These gaps are those of r²SCAN+rVV10, which are usually too small, so their changes mean more than their sizes.

Further known sources of error: the PAW files or their frozen cores.
